# The orderings of LiPa2Cr6CuO24 on framework F2

The nominal charges in LiPa2Cr6CuO24 are Li +1, Pa +5, Cr +6, Cu +1 and O -2. This lists ways in which its elements can be arranged on one framework, each relaxed, atoms and cell together. These energies come from the open learned potential PET-OMat (pet-omat-s v1.0.0), an open potential that learned PBE, not from DFT, and are for static structures at zero pressure.

Framework F2 was taken from state S7. In its cell of 34 atoms, Li, Cu and Pa share sites, which gives 12 arrangements. With the shared sites taken as alike it has space group P1, and 1 symmetry operations map the cell on itself. Symmetry leaves 12 distinct ones, and all were relaxed. In 4 the atoms left the framework as they relaxed.

The mean cell, in Å and degrees: a 9.342, b 9.276, c 10.078, α 65.2, β 62.2, γ 61.9
Its other atoms, in fractional coordinates:
Cr 0.590 0.830 0.458
Cr 0.878 0.105 0.547
Cr 0.374 0.013 0.978
Cr 0.063 0.605 0.991
Cr 0.662 0.341 0.083
Cr 0.155 0.542 0.451
O 0.245 0.580 0.878
O 0.830 0.167 0.069
O 0.324 0.526 0.479
O 0.414 0.991 0.435
O 0.014 0.090 0.376
O 0.363 0.055 0.129
O 0.060 0.446 0.147
O 0.488 0.301 0.127
O 0.193 0.367 0.412
O 0.759 0.888 0.332
O 0.703 0.267 0.529
O 0.383 0.171 0.831
O 0.600 0.664 0.424
O 0.955 0.137 0.627
O 0.201 0.970 0.024
O 0.942 0.616 0.908
O 0.693 0.489 0.916
O 0.978 0.575 0.610
O 0.592 0.780 0.638
O 0.842 0.926 0.642
O 0.556 0.842 0.932
O 0.992 0.781 0.040
O 0.636 0.405 0.224
O 0.122 0.703 0.302
The shared sites:
1 0.282 0.211 0.263
2 0.980 0.924 0.157
3 0.768 0.707 0.777
4 0.574 0.474 0.412

Each line gives the elements on the shared sites in that order, the space group before relaxing if it isn't P1, the number of arrangements that symmetry makes the same as this one, the relaxed volume in Å³/atom, and the energy in meV per atom above the lowest state of LiPa2Cr6CuO24 that the search found. 

Pa Cu Li Pa, ×1, 20.80, +18.3, left the framework
Li Pa Pa Cu, ×1, 20.22, +9.1
Pa Li Cu Pa, ×1, 18.19, +8.1
Cu Pa Li Pa, ×1, 18.29, +12.3, left the framework
Cu Li Pa Pa, ×1, 17.97, +12.4, left the framework
Cu Pa Pa Li, ×1, 19.41, +8.6
Pa Cu Pa Li, ×1, 19.27, +3.9
Pa Pa Cu Li, ×1, 18.98, +7.9
Li Cu Pa Pa, ×1, 20.51, +46.5
Pa Pa Li Cu, ×1, 19.28, +9.1
Pa Li Pa Cu, ×1, 19.54, +4.8
Li Pa Cu Pa, ×1, 18.32, +11.4, left the framework

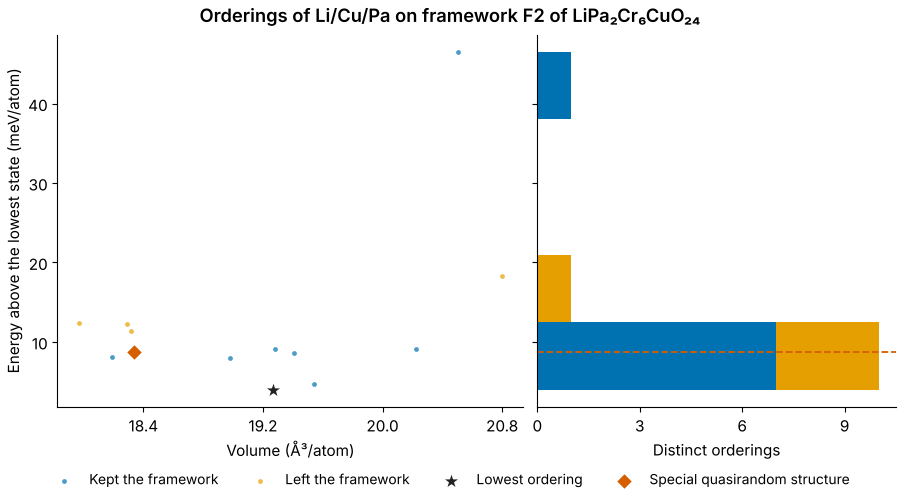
The 12 distinct orderings of Li/Cu/Pa in the 34-atom cell of framework F2 lie from +3.9 to +46.5 meV/atom once relaxed. The special quasirandom structure lies at +8.7. The mean over all arrangements is +12.7. In 4 the atoms left the framework.
